# Band edges against the vacuum: Rb3Li2Tl2Ag2Sb9O27, polymorph F1

The nominal charges in Rb3Li2Tl2Ag2Sb9O27 are Rb +1, Li +1, Tl +1, Ag +1, Sb +5 and O -2.

## Set-up

The slabs are cut from F1-1, the ordering of polymorph F1 that stands for the most weight at 300 K, 78%. The slabs are those of the surface energies, with the same indices.

A crystal's levels have no zero of their own, so a slab ties them to the vacuum. A thin slab's own levels are moved by its faces and by confinement, so the crystal's edges are carried into it instead, by the potential at the cores of the atoms in its middle. The ionisation energy runs from the valence top to the vacuum, and the electron affinity from the conduction bottom. Both depend on the face, through its dipole.

## The crystal

In r²SCAN+rVV10 on a 3×3×3 mesh, VASP printed the potential at each atom's core, and the levels at the k-points of the two edges:

```
 average (electrostatic) potential at core
       1 -40.0971       2 -39.8798       3-119.9015       4-119.6833       5-119.1429
       6-119.8384       7-119.8507       8-119.4041       9-119.8289      10-119.9881
      11-119.5919      12-119.7843      13-119.6736      14-119.4123      15-119.9568
      16-119.7762      17-119.1027      18-119.9061      19-119.6036      20-119.3373
      21-119.6235      22-119.8670      23-119.4422      24-119.8452      25-119.9710
      26-119.5069      27-119.7595      28-119.8409      29-119.3043      30 -55.6406
      31 -55.5357      32 -55.7196      33 -94.0342      34 -93.7458      35 -88.8623
      36 -88.9518      37 -89.0145      38 -89.0328      39 -88.9188      40 -88.8698
      41 -88.9848      42 -89.0448      43 -88.9714      44 -53.6335      45 -53.9153

 k-point     1 :       0.0000    0.0000    0.0000
  band No.  band energies     occupation 
    197       3.1079      2.00000
    198       3.1772      2.00000
    199       3.5378      2.00000
    200       5.1628      0.00000
    201       6.5652      0.00000
    202       7.0129      0.00000
```

The highest filled level is 3.538 eV and the lowest empty one 5.163, on the crystal's own zero. The band structure of this state, which has more k-points and is given with its DFT results, found its top 0.000 eV above the mesh's, so at 3.538 eV, and a gap of 1.624.

## The (101) face

The slab has 90 atoms in 2 repeats of the crystal, and as cut is 12.1 Å thick. No thicker one was run in DFT.

This is VASP's electrostatic energy of an electron, averaged over planes, on the slab's own zero. Each pair is a height above the slab's middle in Å and the energy in eV.

```
−13.52 2.961; −13.02 2.961; −12.52 2.960; −12.02 2.960; −11.52 2.960; −11.02 2.960; −10.52 2.960; −10.02 2.959; −9.52 2.959; −9.02 2.958; −8.52 2.955; −8.02 2.942; −7.52 2.887; −7.02 2.627; −6.52 1.607; −6.02 0.016; −5.52 −0.783; −5.02 −0.008; −4.52 −4.500; −4.02 −4.702; −3.52 −11.877; −3.02 −15.202; −2.52 −9.862; −2.02 −5.253; −1.52 −2.837; −1.02 1.814; −0.52 −1.488; −0.02 −4.531; 0.48 −2.093; 0.98 2.068; 1.48 −1.072; 1.98 −3.990; 2.48 −8.227; 2.98 −13.578; 3.48 −11.018; 3.98 −4.497; 4.48 −3.547; 4.98 2.892; 5.48 2.039; 5.98 1.035; 6.48 2.005; 6.98 3.258; 7.48 3.582; 7.98 3.650; 8.48 3.665; 8.98 3.669; 9.48 3.670; 9.98 3.670; 10.48 3.670; 10.98 3.670; 11.48 3.670; 11.98 3.670; 12.48 3.670; 12.98 3.670; 13.48 3.670
```

The vacuum level, read 1.5 Å from the cell's edge, is 2.960 eV below the slab and 3.670 above it. It changes by 0.000 eV over the next 0.7 Å inward.

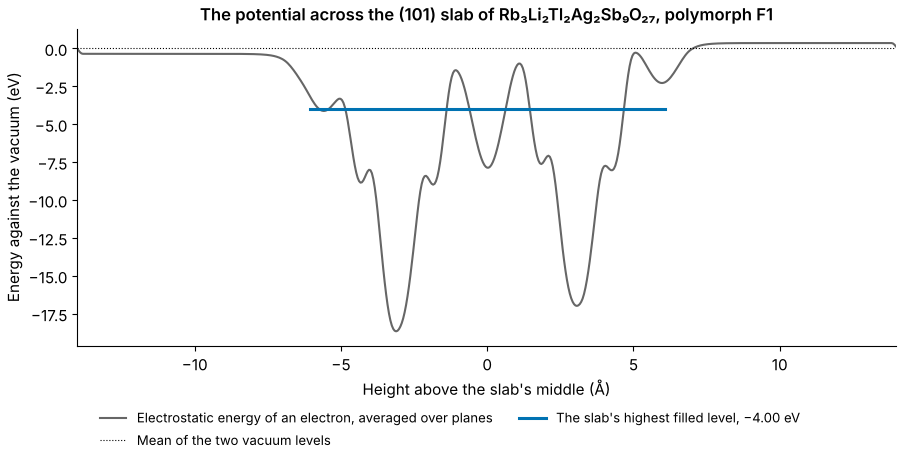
The potential across the (101) slab in r²SCAN+rVV10, with the slab's own highest filled level. The step at the cell's edge is the dipole correction.

VASP printed the potential at each atom's core, and the levels at the k-points of the slab's highest filled one and its lowest empty one:

```
 average (electrostatic) potential at core
       1 -44.9720       2 -44.6254       3 -43.9306       4 -43.8742       5-124.9997
       6-124.9553       7-124.5933       8-125.1052       9-125.1334      10-124.6744
      11-124.4372      12-124.4963      13-124.3528      14-124.5752      15-124.0552
      16-124.2369      17-124.6952      18-124.3421      19-124.4301      20-124.4142
      21-124.2620      22-124.3177      23-124.7549      24-124.6138      25-124.6541
      26-124.7327      27-124.8697      28-124.4313      29-124.5678      30-124.8042
      31-124.6573      32-123.8746      33-123.8716      34-123.6270      35-123.7931
      36-123.6000      37-123.6728      38-123.5610      39-123.5721      40-123.3191
      41-123.4648      42-123.0099      43-123.1874      44-123.3102      45-123.1330
      46-122.9916      47-123.2274      48-123.2448      49-123.3236      50-123.4387
      51-123.7652      52-123.2989      53-123.6951      54-123.3745      55-123.5030
      56-123.2284      57-123.5074      58-123.4701      59 -61.8782      60 -60.3084
      61 -59.9962      62 -59.7686      63 -60.7962      64 -61.0413      65 -99.5282
      66 -99.4388      67 -98.0209      68 -98.3964      69 -93.9271      70 -93.9482
      71 -93.9785      72 -93.9446      73 -93.8119      74 -93.7637      75 -93.8671
      76 -93.8390      77 -93.7142      78 -92.8397      79 -92.6622      80 -92.7782
      81 -92.8793      82 -92.7797      83 -92.6524      84 -92.6938      85 -92.8114
      86 -92.6530      87 -59.1241      88 -58.1755      89 -58.2927      90 -57.7733

 k-point     1 :       0.0000    0.0000    0.0000
  band No.  band energies     occupation 
    396      -1.1225      2.00000
    397      -0.9608      2.00000
    398      -0.6863      2.00000
    399       0.1386      0.00000
    400       0.8775      0.00000
    401       1.4828      0.00000
```

The potential at each atom's core, in eV, is compared with that at the same site of the crystal. The atoms marked as inner give the shift between the two zeros, and the others show how far the face's influence reaches.

| Atom | Height (Å) | In the slab | In the crystal | Shift | Inner |
| --- | --- | --- | --- | --- | --- |
| Rb 59 | −5.99 | −61.878 | −55.536 | −6.343 |  |
| Tl 87 | −5.73 | −59.124 | −53.915 | −5.209 |  |
| Ag 66 | −5.43 | −99.439 | −94.034 | −5.405 |  |
| Ag 65 | −5.37 | −99.528 | −93.746 | −5.782 |  |
| Li 1 | −4.64 | −44.972 | −40.097 | −4.875 |  |
| O 5 | −4.55 | −125.000 | −119.901 | −5.098 |  |
| O 8 | −4.44 | −125.105 | −119.906 | −5.199 |  |
| O 7 | −4.44 | −124.593 | −119.760 | −4.834 |  |
| O 9 | −4.43 | −125.133 | −119.838 | −5.295 |  |
| O 6 | −4.42 | −124.955 | −119.957 | −4.998 |  |
| O 10 | −4.31 | −124.674 | −119.784 | −4.890 |  |
| O 11 | −4.30 | −124.437 | −119.845 | −4.592 |  |
| O 12 | −4.28 | −124.496 | −119.829 | −4.667 |  |
| O 13 | −4.25 | −124.353 | −119.624 | −4.729 |  |
| O 14 | −3.60 | −124.575 | −119.592 | −4.983 |  |
| O 17 | −3.56 | −124.695 | −119.412 | −5.283 |  |
| O 16 | −3.51 | −124.237 | −119.404 | −4.833 |  |
| O 15 | −3.40 | −124.055 | −119.143 | −4.912 |  |
| Sb 69 | −3.23 | −93.927 | −88.971 | −4.956 |  |
| O 19 | −3.16 | −124.430 | −119.103 | −5.327 |  |
| Sb 71 | −3.12 | −93.978 | −88.919 | −5.060 |  |
| Sb 70 | −3.10 | −93.948 | −88.862 | −5.086 |  |
| Sb 72 | −3.07 | −93.945 | −89.033 | −4.912 |  |
| Sb 73 | −3.05 | −93.812 | −89.045 | −4.767 |  |
| Sb 75 | −3.00 | −93.867 | −88.952 | −4.915 |  |
| Sb 74 | −2.98 | −93.764 | −88.870 | −4.894 |  |
| Sb 76 | −2.96 | −93.839 | −89.014 | −4.825 |  |
| Sb 77 | −2.96 | −93.714 | −88.985 | −4.729 |  |
| O 18 | −2.94 | −124.342 | −119.304 | −5.038 |  |
| O 21 | −2.64 | −124.262 | −119.337 | −4.925 |  |
| O 20 | −2.58 | −124.414 | −119.507 | −4.907 |  |
| O 22 | −2.36 | −124.318 | −119.442 | −4.876 |  |
| O 23 | −1.88 | −124.755 | −119.683 | −5.072 | yes |
| O 24 | −1.80 | −124.614 | −119.841 | −4.773 | yes |
| O 25 | −1.78 | −124.654 | −119.604 | −5.050 | yes |
| O 26 | −1.77 | −124.733 | −119.776 | −4.956 | yes |
| O 27 | −1.76 | −124.870 | −119.851 | −5.019 | yes |
| O 28 | −1.73 | −124.431 | −119.674 | −4.758 | yes |
| O 29 | −1.69 | −124.568 | −119.971 | −4.597 | yes |
| O 30 | −1.67 | −124.804 | −119.988 | −4.816 | yes |
| Li 2 | −1.67 | −44.625 | −39.880 | −4.746 | yes |
| O 31 | −1.66 | −124.657 | −119.867 | −4.790 | yes |
| Tl 88 | −0.10 | −58.175 | −53.633 | −4.542 | yes |
| Rb 60 | −0.08 | −60.308 | −55.720 | −4.589 | yes |
| Rb 61 | −0.06 | −59.996 | −55.641 | −4.356 | yes |
| Rb 62 | 0.06 | −59.769 | −55.536 | −4.233 | yes |
| Ag 67 | 0.09 | −98.021 | −93.746 | −4.275 | yes |
| Tl 89 | 0.12 | −58.293 | −53.915 | −4.377 | yes |
| Ag 68 | 0.12 | −98.396 | −94.034 | −4.362 | yes |
| Li 3 | 1.55 | −43.931 | −40.097 | −3.834 | yes |
| O 32 | 1.59 | −123.875 | −119.901 | −3.973 | yes |
| O 33 | 1.69 | −123.872 | −119.957 | −3.915 | yes |
| O 34 | 1.70 | −123.627 | −119.760 | −3.867 | yes |
| O 35 | 1.72 | −123.793 | −119.906 | −3.887 | yes |
| O 36 | 1.75 | −123.600 | −119.838 | −3.762 | yes |
| O 37 | 1.83 | −123.673 | −119.784 | −3.888 | yes |
| O 38 | 1.83 | −123.561 | −119.845 | −3.716 | yes |
| O 39 | 1.87 | −123.572 | −119.829 | −3.743 | yes |
| O 40 | 1.90 | −123.319 | −119.624 | −3.696 | yes |
| O 41 | 2.55 | −123.465 | −119.592 | −3.873 |  |
| O 42 | 2.56 | −123.010 | −119.143 | −3.867 |  |
| O 43 | 2.58 | −123.187 | −119.404 | −3.783 |  |
| O 44 | 2.61 | −123.310 | −119.412 | −3.898 |  |
| Sb 78 | 2.90 | −92.840 | −88.971 | −3.868 |  |
| Sb 79 | 3.01 | −92.662 | −88.862 | −3.800 |  |
| Sb 80 | 3.01 | −92.778 | −88.919 | −3.859 |  |
| Sb 81 | 3.06 | −92.879 | −89.033 | −3.847 |  |
| O 45 | 3.08 | −123.133 | −119.304 | −3.829 |  |
| Sb 82 | 3.12 | −92.780 | −89.045 | −3.735 |  |
| Sb 83 | 3.13 | −92.652 | −88.870 | −3.783 |  |
| Sb 84 | 3.15 | −92.694 | −88.952 | −3.742 |  |
| Sb 85 | 3.21 | −92.811 | −89.014 | −3.797 |  |
| Sb 86 | 3.21 | −92.653 | −88.985 | −3.668 |  |
| O 46 | 3.27 | −122.992 | −119.103 | −3.889 |  |
| O 47 | 3.48 | −123.227 | −119.507 | −3.721 |  |
| O 48 | 3.72 | −123.245 | −119.337 | −3.907 |  |
| O 49 | 3.76 | −123.324 | −119.442 | −3.881 |  |
| O 50 | 4.26 | −123.439 | −119.683 | −3.755 |  |
| O 51 | 4.33 | −123.765 | −119.841 | −3.924 |  |
| O 54 | 4.34 | −123.374 | −119.851 | −3.524 |  |
| O 52 | 4.35 | −123.299 | −119.604 | −3.695 |  |
| O 53 | 4.38 | −123.695 | −119.776 | −3.919 |  |
| O 55 | 4.41 | −123.503 | −119.674 | −3.829 |  |
| O 56 | 4.41 | −123.228 | −119.971 | −3.257 |  |
| O 57 | 4.45 | −123.507 | −119.988 | −3.519 |  |
| O 58 | 4.46 | −123.470 | −119.867 | −3.603 |  |
| Li 4 | 4.53 | −43.874 | −39.880 | −3.994 |  |
| Tl 90 | 5.80 | −57.773 | −53.633 | −4.140 |  |
| Rb 63 | 5.89 | −60.796 | −55.720 | −5.077 |  |
| Rb 64 | 5.90 | −61.041 | −55.641 | −5.401 |  |

The 27 inner atoms' mean shift is −4.355 eV, with a scatter of 0.110 about a slope that, if it went on, would drop 1.81 eV from the middle to a side.

No band edges are taken from this face, since its two sides differ, and its middle holds a field of about 0.3 V/Å, in a slab 12 Å thick. Its own highest filled level lies 3.65 and 4.36 eV under the vacuum below and above.

## Limits

The faces are clean and in vacuum. Water, adsorbates or another termination add dipoles, which would move these levels. Spin–orbit coupling is left out, and would move an edge that lies on a heavy element. (101) gives no band edges, since its two sides differ, and its middle holds a field of about 0.3 V/Å, in a slab 12 Å thick.
